# The search for the structures of Sr3Sn2Mo7O28

The nominal charges in Sr3Sn2Mo7O28 are Sr +2, Sn +4, Mo +6 and O -2. A search relaxed 36406 starts, in cells of up to 40 atoms, and found 4626 distinct states, numbered from the lowest. These energies come from a learned interatomic potential, not from DFT, and are for static structures at zero pressure. They are in meV per atom above the lowest state. A structure is given by its space group, its conventional cell in Å and degrees, and one atom of each site, with its Wyckoff position and fractional coordinates. Wave vectors and meshes refer to the primitive cell that was calculated, which isn't always the one printed. An atom's neighbours are those within 1.2 times the distance of its nearest, with each distance scaled by the two atoms' covalent radii, and any within the sum of those radii.

## The course of the search

Of the states, 5 lie within 5 meV/atom of the lowest, 18 within 10, 147 within 25, 1046 within 50 and 3163 within 100. After the first search, 3 more lineages each began from starts of their own, and then all were merged. Before the merger the first search ended at 0.0 meV/atom, and the others at +5.8, +18.1 and +18.6. No start reached the lowest state directly: it came from changing or reordering another, so a lower state may well exist. Within 50 meV/atom of it, starts reached 1044 states, 631 of them only once and 74 twice. By the Chao1 estimate about 2650 more in that range were missed.

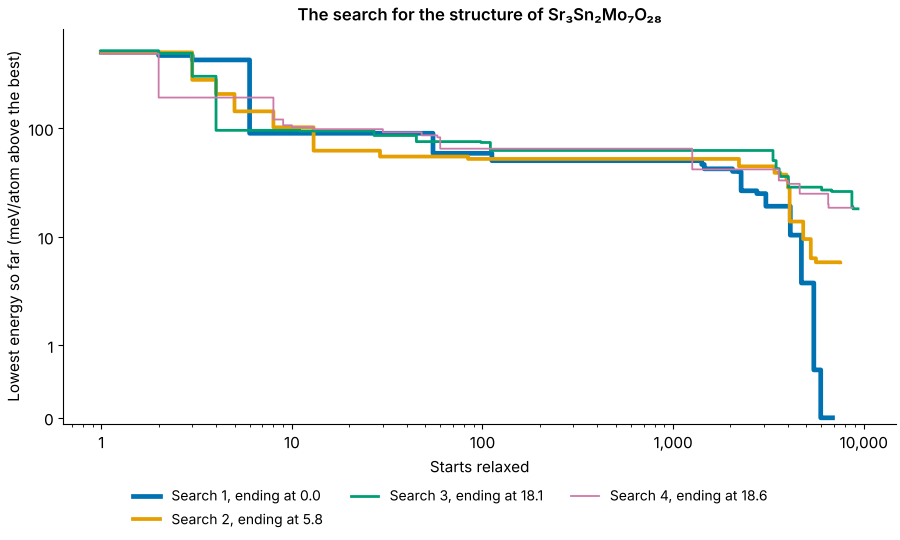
The lowest energy against the number of starts in 4 independent searches, which ended at 0.0, 5.8, 18.1 and 18.6 meV/atom above the lowest state. They were then merged, and 3,960 more starts, not shown, found nothing lower. The energy axis is linear up to 1 meV/atom and logarithmic above.

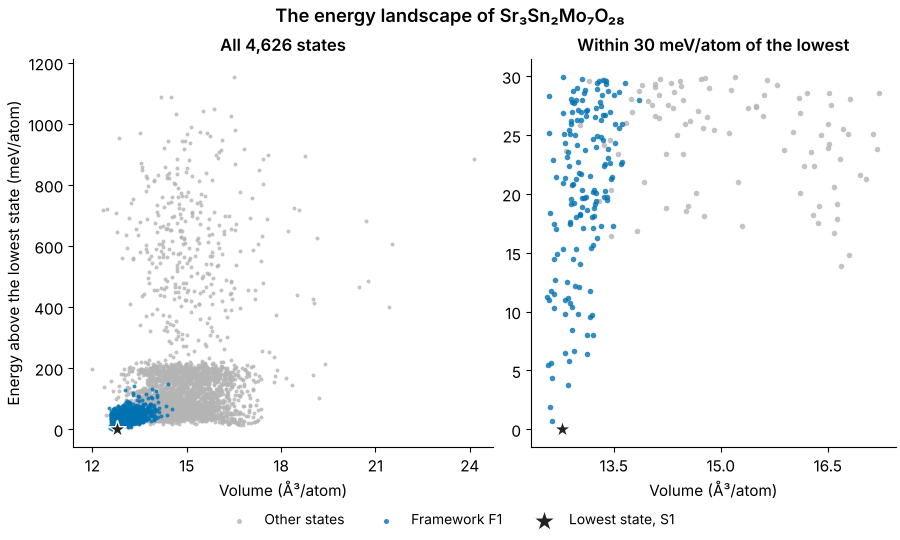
The energy and volume of the 4,626 states that the search relaxed fully, of which 251 lie within 30 meV/atom of the lowest. The lowest, S1, has space group P1 and 12.78 Å³/atom. Only the lower starts were followed to the end, so high states are under-counted. A framework's colour marks any state that loosely matches its geometry, in a cell of any size.

## The low-lying structures

S1, with 40 atoms in the cell that was calculated:
P1; a 7.398, b 7.432, c 10.074, α 110.0, β 90.1, γ 100.1
Sr 0.116 0.667 0.844
Sr 0.349 0.575 0.164
Sr 0.844 0.945 0.164
Sn 0.564 0.102 0.785
Sn 0.679 0.315 0.505
Mo 0.209 0.801 0.504
Mo 0.169 0.301 0.518
Mo 0.573 0.617 0.804
Mo 0.785 0.399 0.150
Mo 0.325 0.055 0.220
Mo 0.714 0.817 0.501
Mo 0.067 0.105 0.806
O 0.513 0.934 0.189
O 0.554 0.646 0.378
O 0.724 0.030 0.443
O 0.705 0.606 0.152
O 0.416 0.235 0.424
O 0.318 0.483 0.657
O 0.995 0.036 0.947
O 0.140 0.105 0.586
O 0.421 0.549 0.919
O 0.688 0.214 0.986
O 0.448 0.907 0.590
O 0.247 0.862 0.351
O 0.614 0.325 0.708
O 0.500 0.845 0.830
O 0.377 0.237 0.147
O 0.103 0.160 0.327
O 0.211 0.554 0.432
O 0.018 0.448 0.139
O 0.921 0.745 0.436
O 0.794 0.998 0.701
O 0.784 0.686 0.902
O 0.673 0.605 0.608
O 0.020 0.337 0.844
O 0.158 0.861 0.100
O 0.958 0.387 0.567
O 0.751 0.311 0.298
O 0.101 0.833 0.677
O 0.315 0.158 0.846
Sr has 7 or 8 O at 2.42–2.93 Å (uncounted ones from 2.94); Sn has 6 O at 2.01–2.14 Å; Mo has 4 or 5 O at 1.71–2.18 Å (uncounted ones from 2.25).
Volume 12.78 Å³/atom. Energy 0.0 meV/atom.
By those neighbours, the Sr polyhedra share corners, edges and faces with one another and form chains; the Sn polyhedra share corners with one another and form isolated groups; the Mo polyhedra share corners and edges with one another and form isolated groups. All the bonds between cations and anions together form a three-dimensional network.

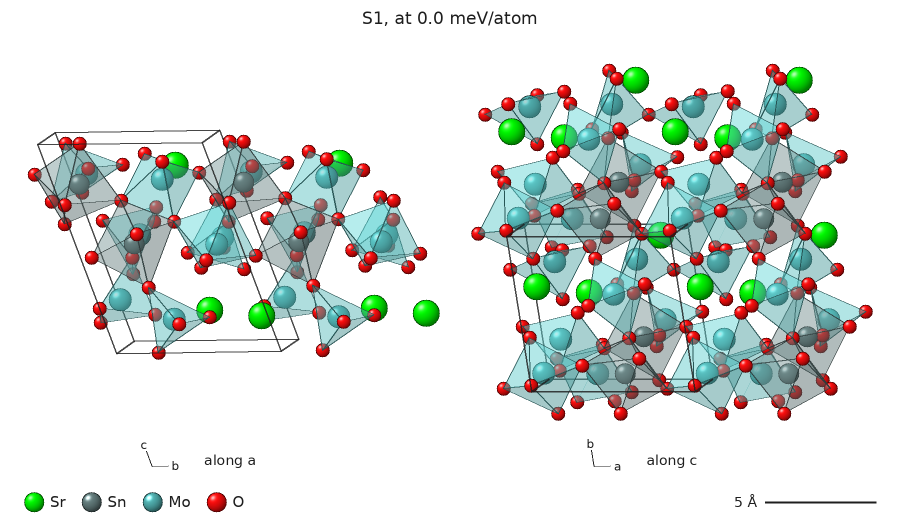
S1, at 0.0 meV/atom, seen along a (left) and along c (right), with its conventional cell outlined. Polyhedra are drawn round Sn and Mo, and the bonds of Sr are left out.

S2, with 40 atoms in the cell that was calculated:
P1; a 7.378, b 7.480, c 9.779, α 71.7, β 82.8, γ 81.7
Sr 0.098 0.163 0.171
Sr 0.301 0.636 0.880
Sr 0.842 0.133 0.864
Sn 0.556 0.673 0.218
Sn 0.679 0.733 0.496
Mo 0.173 0.722 0.522
Mo 0.151 0.239 0.482
Mo 0.561 0.181 0.199
Mo 0.777 0.694 0.825
Mo 0.322 0.211 0.788
Mo 0.662 0.220 0.511
Mo 0.058 0.693 0.200
O 0.522 0.285 0.819
O 0.917 0.713 0.588
O 0.715 0.422 0.547
O 0.585 0.717 0.703
O 0.413 0.234 0.569
O 0.309 0.181 0.343
O 0.010 0.901 0.063
O 0.127 0.492 0.416
O 0.423 0.351 0.080
O 0.646 0.713 0.995
O 0.444 0.696 0.421
O 0.976 0.796 0.828
O 0.607 0.381 0.299
O 0.502 0.970 0.168
O 0.352 0.967 0.851
O 0.095 0.205 0.674
O 0.215 0.907 0.579
O 0.846 0.460 0.864
O 0.248 0.522 0.666
O 0.793 0.704 0.298
O 0.780 0.193 0.111
O 0.649 0.026 0.407
O 0.015 0.512 0.136
O 0.160 0.276 0.917
O 0.948 0.194 0.423
O 0.730 0.040 0.664
O 0.103 0.840 0.335
O 0.309 0.667 0.156
Sr has 7 or 8 O at 2.37–2.92 Å (uncounted ones from 2.86); Sn has 6 O at 2.00–2.20 Å; Mo has 4 to 6 O at 1.69–2.19 Å (uncounted ones from 2.20).
Volume 12.63 Å³/atom. Energy +0.7 meV/atom.
By those neighbours, the Sr polyhedra share corners and faces with one another and form chains; the Sn polyhedra share edges with one another and form isolated groups; the Mo polyhedra share corners and edges with one another and form isolated groups and chains. All the bonds between cations and anions together form a three-dimensional network.

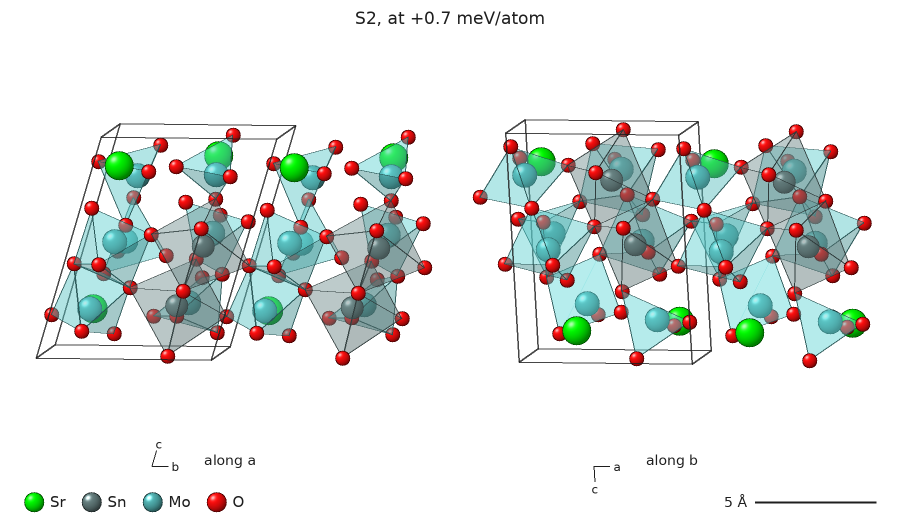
S2, at +0.7 meV/atom, seen along a (left) and along b (right), with its conventional cell outlined. Polyhedra are drawn round Sn and Mo, and the bonds of Sr are left out.

S3, with 40 atoms in the cell that was calculated:
P1; a 7.350, b 7.409, c 9.805, α 73.0, β 84.0, γ 82.0
Sr 0.072 0.146 0.174
Sr 0.281 0.628 0.893
Sr 0.819 0.356 0.812
Sn 0.528 0.658 0.233
Sn 0.659 0.728 0.509
Mo 0.153 0.709 0.528
Mo 0.134 0.221 0.486
Mo 0.539 0.170 0.200
Mo 0.704 0.810 0.855
Mo 0.302 0.209 0.791
Mo 0.643 0.212 0.510
Mo 0.030 0.676 0.209
O 0.486 0.310 0.824
O 0.911 0.672 0.582
O 0.696 0.410 0.561
O 0.587 0.702 0.723
O 0.402 0.215 0.579
O 0.634 0.014 0.404
O 0.992 0.880 0.072
O 0.123 0.473 0.422
O 0.381 0.330 0.093
O 0.603 0.661 0.022
O 0.425 0.687 0.433
O 0.922 0.687 0.852
O 0.581 0.365 0.311
O 0.485 0.953 0.173
O 0.375 0.964 0.850
O 0.080 0.200 0.679
O 0.184 0.899 0.590
O 0.738 0.011 0.898
O 0.232 0.511 0.672
O 0.771 0.686 0.311
O 0.747 0.211 0.100
O 0.927 0.190 0.421
O 0.986 0.493 0.143
O 0.130 0.269 0.918
O 0.289 0.155 0.353
O 0.729 0.021 0.649
O 0.086 0.828 0.342
O 0.283 0.647 0.169
Sr has 8 or 9 O at 2.42–2.96 Å; Sn has 6 O at 1.99–2.24 Å; Mo has 4 to 6 O at 1.71–2.18 Å (uncounted ones from 2.22).
Volume 12.61 Å³/atom. Energy +1.9 meV/atom.
By those neighbours, the Sr polyhedra share edges with one another and form chains; the Sn polyhedra share edges with one another and form isolated groups; the Mo polyhedra share corners and edges with one another and form isolated groups and chains. All the bonds between cations and anions together form a three-dimensional network.

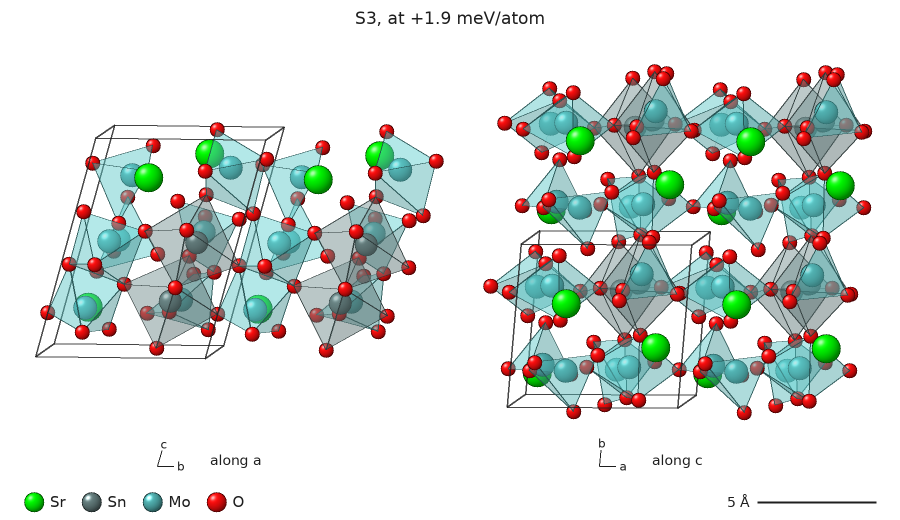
S3, at +1.9 meV/atom, seen along a (left) and along c (right), with its conventional cell outlined. Polyhedra are drawn round Sn and Mo, and the bonds of Sr are left out.

S4, with 40 atoms in the cell that was calculated:
P1; a 7.366, b 7.442, c 9.814, α 84.4, β 76.8, γ 79.6
Sr 0.683 0.500 0.204
Sr 0.885 0.873 0.850
Sr 0.029 0.994 0.181
Sn 0.385 0.435 0.771
Sn 0.299 0.287 0.501
Mo 0.285 0.793 0.494
Mo 0.778 0.757 0.511
Mo 0.874 0.424 0.803
Mo 0.217 0.435 0.133
Mo 0.806 0.250 0.521
Mo 0.360 0.934 0.797
Mo 0.559 0.985 0.223
O 0.662 0.181 0.183
O 0.302 0.402 0.297
O 0.594 0.302 0.449
O 0.018 0.343 0.129
O 0.810 0.554 0.426
O 0.879 0.680 0.663
O 0.160 0.002 0.925
O 0.533 0.805 0.594
O 0.724 0.565 0.928
O 0.395 0.367 0.979
O 0.314 0.547 0.574
O 0.471 0.744 0.335
O 0.666 0.402 0.696
O 0.097 0.472 0.830
O 0.147 0.667 0.114
O 0.761 0.921 0.364
O 0.087 0.795 0.424
O 0.364 0.036 0.147
O 0.364 0.042 0.418
O 0.362 0.194 0.692
O 0.857 0.209 0.880
O 0.017 0.325 0.598
O 0.546 0.968 0.863
O 0.734 0.830 0.113
O 0.792 0.036 0.609
O 0.982 0.196 0.376
O 0.183 0.912 0.654
O 0.364 0.691 0.830
Sr has 7 to 9 O at 2.43–2.90 Å (uncounted ones from 2.95); Sn has 6 O at 2.00–2.17 Å; Mo has 4 or 5 O at 1.71–2.18 Å (uncounted ones from 2.21).
Volume 12.86 Å³/atom. Energy +3.8 meV/atom.
By those neighbours, the Sr polyhedra share corners and edges with one another and form chains; the Sn polyhedra share edges with one another and form isolated groups; the Mo polyhedra share corners and edges with one another and form isolated groups. All the bonds between cations and anions together form a three-dimensional network.

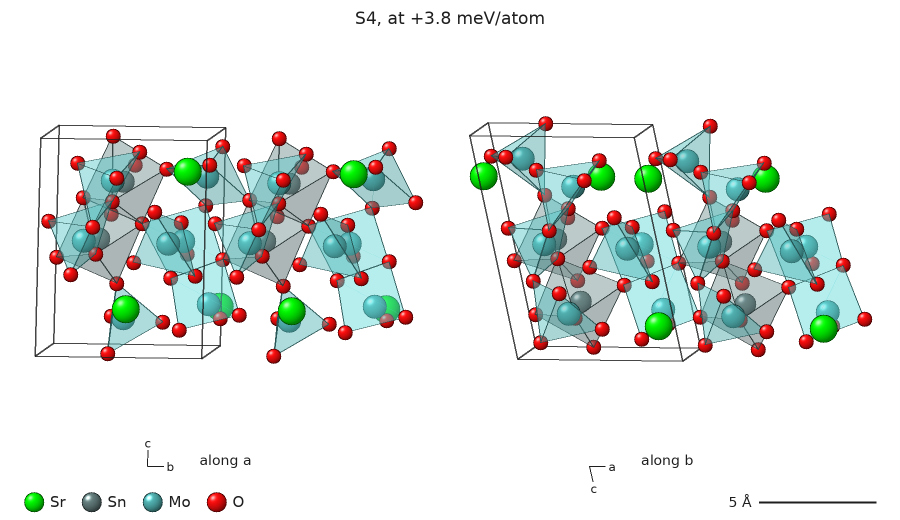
S4, at +3.8 meV/atom, seen along a (left) and along b (right), with its conventional cell outlined. Polyhedra are drawn round Sn and Mo, and the bonds of Sr are left out.

S5, with 40 atoms in the cell that was calculated:
P1; a 7.399, b 7.477, c 9.732, α 83.3, β 72.1, γ 81.6
Sr 0.839 0.575 0.855
Sr 0.357 0.099 0.876
Sr 0.426 0.399 0.174
Sn 0.675 0.679 0.482
Sn 0.941 0.877 0.208
Mo 0.210 0.174 0.488
Mo 0.698 0.178 0.512
Mo 0.397 0.565 0.792
Mo 0.444 0.859 0.194
Mo 0.945 0.373 0.198
Mo 0.156 0.681 0.515
Mo 0.913 0.032 0.814
O 0.015 0.602 0.168
O 0.335 0.650 0.331
O 0.954 0.756 0.415
O 0.218 0.909 0.148
O 0.906 0.136 0.577
O 0.537 0.286 0.658
O 0.957 0.939 0.985
O 0.754 0.425 0.401
O 0.491 0.424 0.919
O 0.568 0.719 0.059
O 0.094 0.466 0.575
O 0.124 0.300 0.348
O 0.669 0.601 0.680
O 0.188 0.462 0.816
O 0.778 0.398 0.103
O 0.851 0.123 0.296
O 0.439 0.247 0.428
O 0.521 0.071 0.133
O 0.266 0.956 0.416
O 0.034 0.801 0.674
O 0.323 0.774 0.861
O 0.391 0.650 0.575
O 0.703 0.947 0.825
O 0.149 0.264 0.084
O 0.621 0.961 0.543
O 0.668 0.806 0.289
O 0.175 0.103 0.685
O 0.839 0.251 0.845
Sr has 8 O at 2.36–2.89 Å (uncounted ones from 2.93); Sn has 6 O at 1.94–2.20 Å; Mo has 4 or 5 O at 1.69–2.20 Å (uncounted ones from 2.23).
Volume 12.63 Å³/atom. Energy +4.4 meV/atom.
By those neighbours, the Sr polyhedra share corners, edges and faces with one another and form sheets; the Sn polyhedra share edges with one another and form isolated groups; the Mo polyhedra share corners and edges with one another and form isolated groups. All the bonds between cations and anions together form a three-dimensional network.

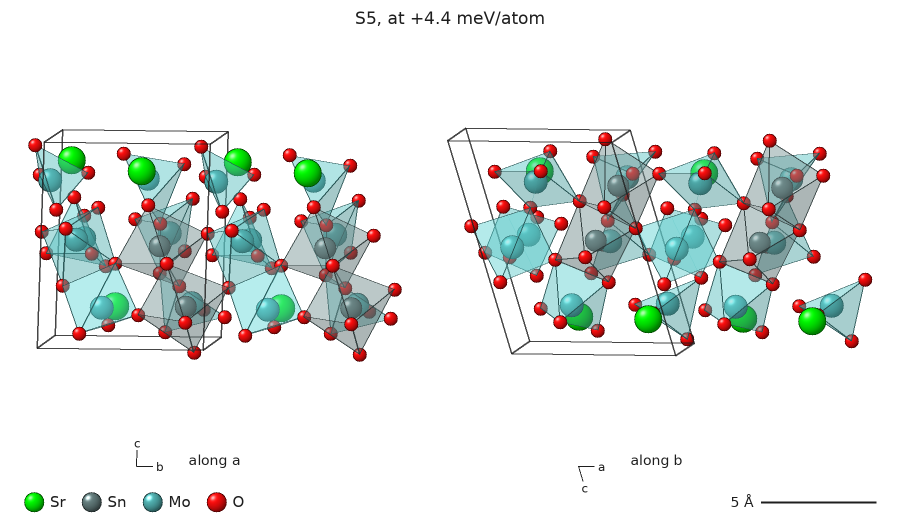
S5, at +4.4 meV/atom, seen along a (left) and along b (right), with its conventional cell outlined. Polyhedra are drawn round Sn and Mo, and the bonds of Sr are left out.

S6, with 40 atoms in the cell that was calculated:
P1; a 7.346, b 7.392, c 9.813, α 72.9, β 84.1, γ 81.8
Sr 0.073 0.145 0.176
Sr 0.278 0.622 0.896
Sr 0.818 0.350 0.815
Sn 0.527 0.652 0.235
Sn 0.655 0.721 0.512
Mo 0.152 0.707 0.530
Mo 0.185 0.218 0.500
Mo 0.541 0.165 0.202
Mo 0.700 0.806 0.857
Mo 0.302 0.205 0.794
Mo 0.702 0.204 0.497
Mo 0.027 0.675 0.210
O 0.484 0.305 0.830
O 0.910 0.664 0.584
O 0.691 0.406 0.564
O 0.584 0.697 0.725
O 0.402 0.209 0.583
O 0.635 0.008 0.406
O 0.986 0.881 0.075
O 0.132 0.465 0.421
O 0.378 0.325 0.099
O 0.601 0.653 0.024
O 0.422 0.685 0.433
O 0.919 0.684 0.853
O 0.579 0.358 0.315
O 0.492 0.948 0.172
O 0.374 0.958 0.854
O 0.073 0.191 0.683
O 0.182 0.896 0.593
O 0.733 0.006 0.901
O 0.233 0.508 0.673
O 0.770 0.678 0.314
O 0.747 0.211 0.102
O 0.935 0.192 0.423
O 0.986 0.493 0.143
O 0.130 0.266 0.919
O 0.291 0.135 0.356
O 0.729 0.016 0.652
O 0.081 0.825 0.345
O 0.280 0.649 0.170
Sr has 8 or 9 O at 2.43–2.93 Å; Sn has 6 O at 1.99–2.21 Å; Mo has 5 O at 1.71–2.16 Å (uncounted ones from 2.22).
Volume 12.57 Å³/atom. Energy +5.5 meV/atom.
By those neighbours, the Sr polyhedra share edges with one another and form chains; the Sn polyhedra share edges with one another and form isolated groups; the Mo polyhedra share corners and edges with one another and form isolated groups. All the bonds between cations and anions together form a three-dimensional network.

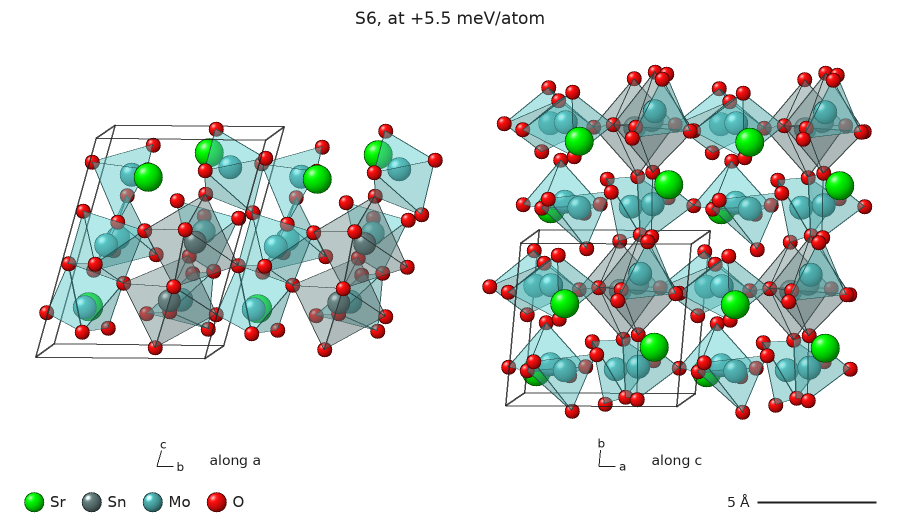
S6, at +5.5 meV/atom, seen along a (left) and along c (right), with its conventional cell outlined. Polyhedra are drawn round Sn and Mo, and the bonds of Sr are left out.

S7, with 40 atoms in the cell that was calculated:
P1; a 7.356, b 7.485, c 9.783, α 71.8, β 82.9, γ 81.8
Sr 0.073 0.162 0.178
Sr 0.277 0.630 0.887
Sr 0.819 0.129 0.870
Sn 0.534 0.665 0.224
Sn 0.655 0.729 0.501
Mo 0.151 0.720 0.528
Mo 0.171 0.237 0.495
Mo 0.539 0.174 0.204
Mo 0.754 0.688 0.831
Mo 0.303 0.205 0.793
Mo 0.690 0.213 0.503
Mo 0.035 0.690 0.205
O 0.501 0.283 0.825
O 0.895 0.710 0.592
O 0.692 0.419 0.552
O 0.562 0.712 0.708
O 0.392 0.229 0.573
O 0.628 0.020 0.411
O 0.985 0.898 0.070
O 0.113 0.484 0.420
O 0.396 0.343 0.088
O 0.623 0.700 0.002
O 0.421 0.693 0.425
O 0.950 0.795 0.833
O 0.584 0.374 0.306
O 0.488 0.962 0.170
O 0.335 0.962 0.855
O 0.068 0.196 0.681
O 0.197 0.903 0.587
O 0.829 0.456 0.866
O 0.226 0.519 0.671
O 0.772 0.695 0.305
O 0.757 0.195 0.114
O 0.932 0.189 0.431
O 0.992 0.511 0.139
O 0.140 0.267 0.922
O 0.288 0.163 0.348
O 0.704 0.040 0.670
O 0.080 0.834 0.340
O 0.286 0.665 0.160
Sr has 7 or 8 O at 2.39–2.93 Å (uncounted ones from 3.03); Sn has 6 O at 2.00–2.20 Å; Mo has 4 to 6 O at 1.68–2.18 Å (uncounted ones from 2.22).
Volume 12.62 Å³/atom. Energy +5.6 meV/atom.
By those neighbours, the Sr polyhedra share corners, edges and faces with one another and form chains; the Sn polyhedra share edges with one another and form isolated groups; the Mo polyhedra share corners and edges with one another and form isolated groups and chains. All the bonds between cations and anions together form a three-dimensional network.

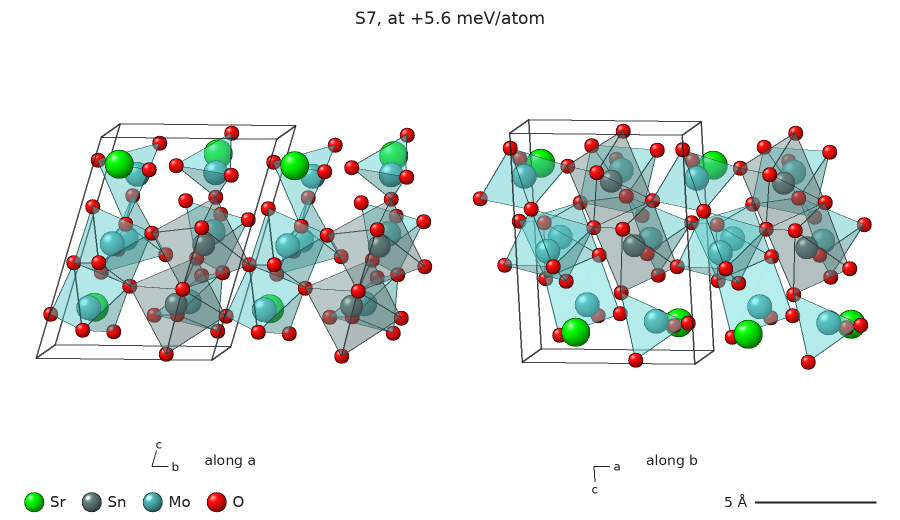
S7, at +5.6 meV/atom, seen along a (left) and along b (right), with its conventional cell outlined. Polyhedra are drawn round Sn and Mo, and the bonds of Sr are left out.

S8, with 40 atoms in the cell that was calculated:
P1; a 7.326, b 7.333, c 10.129, α 100.7, β 99.6, γ 100.3
Sr 0.680 0.315 0.887
Sr 0.302 0.839 0.830
Sr 0.971 0.878 0.131
Sn 0.365 0.554 0.502
Sn 0.866 0.556 0.503
Mo 0.378 0.057 0.505
Mo 0.122 0.294 0.730
Mo 0.814 0.819 0.786
Mo 0.428 0.800 0.212
Mo 0.463 0.319 0.218
Mo 0.861 0.045 0.467
Mo 0.960 0.353 0.208
O 0.026 0.404 0.857
O 0.732 0.650 0.876
O 0.545 0.211 0.636
O 0.921 0.055 0.665
O 0.646 0.639 0.585
O 0.349 0.837 0.566
O 0.411 0.303 0.406
O 0.603 0.996 0.413
O 0.426 0.605 0.309
O 0.263 0.919 0.312
O 0.644 0.810 0.165
O 0.455 0.079 0.156
O 0.266 0.722 0.057
O 0.638 0.957 0.799
O 0.014 0.953 0.912
O 0.293 0.192 0.814
O 0.994 0.714 0.687
O 0.278 0.495 0.679
O 0.167 0.130 0.537
O 0.898 0.316 0.567
O 0.890 0.806 0.426
O 0.086 0.506 0.403
O 0.927 0.126 0.324
O 0.728 0.405 0.308
O 0.176 0.285 0.175
O 0.934 0.537 0.127
O 0.799 0.169 0.086
O 0.488 0.410 0.075
Sr has 7 or 8 O at 2.39–2.90 Å; Sn has 6 O at 1.98–2.16 Å; Mo has 4 to 6 O at 1.71–2.18 Å (uncounted ones from 2.20).
Volume 12.87 Å³/atom. Energy +5.8 meV/atom.
By those neighbours, the Sr polyhedra share corners and edges with one another and form sheets; the Sn polyhedra share corners with one another and form chains; the Mo polyhedra share corners and edges with one another and form isolated groups and chains. All the bonds between cations and anions together form a three-dimensional network.

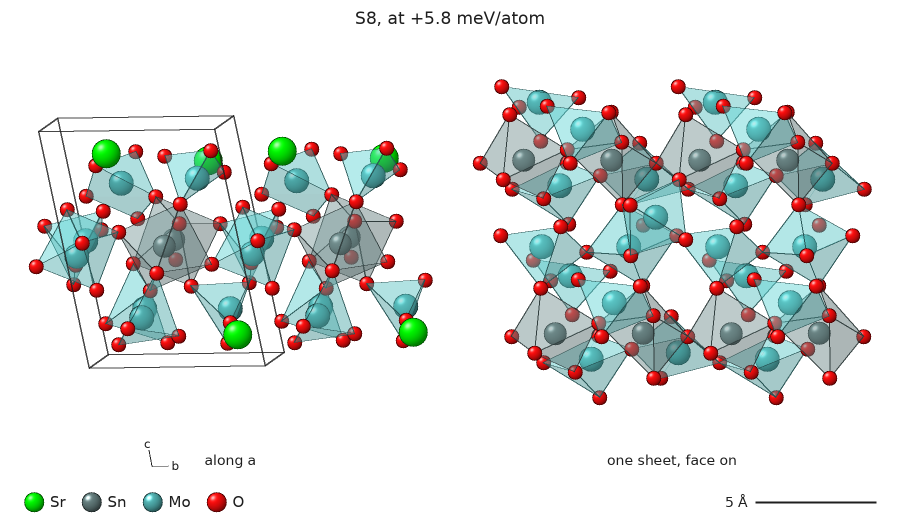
S8, at +5.8 meV/atom, seen along a (left) and as one sheet, face on (right), with its conventional cell outlined. Polyhedra are drawn round Sn and Mo, and the bonds of Sr are left out.

S9, with 40 atoms in the cell that was calculated:
P1; a 7.338, b 7.401, c 9.827, α 92.3, β 96.1, γ 97.8
Sr 0.066 0.863 0.221
Sr 0.511 0.569 0.117
Sr 0.688 0.063 0.884
Sn 0.925 0.633 0.514
Sn 0.926 0.122 0.515
Mo 0.438 0.672 0.508
Mo 0.991 0.377 0.221
Mo 0.544 0.018 0.232
Mo 0.154 0.479 0.781
Mo 0.646 0.509 0.792
Mo 0.427 0.167 0.520
Mo 0.115 0.964 0.798
O 0.884 0.290 0.064
O 0.537 0.230 0.164
O 0.029 0.191 0.327
O 0.347 0.014 0.360
O 0.402 0.374 0.449
O 0.194 0.649 0.452
O 0.680 0.593 0.597
O 0.992 0.393 0.584
O 0.370 0.528 0.693
O 0.073 0.729 0.703
O 0.160 0.256 0.830
O 0.881 0.468 0.820
O 0.545 0.365 0.908
O 0.370 0.871 0.128
O 0.736 0.930 0.170
O 0.194 0.506 0.189
O 0.533 0.714 0.355
O 0.852 0.531 0.299
O 0.920 0.868 0.436
O 0.667 0.126 0.426
O 0.208 0.103 0.594
O 0.480 0.882 0.597
O 0.894 0.031 0.701
O 0.588 0.240 0.669
O 0.646 0.717 0.882
O 0.350 0.983 0.842
O 0.231 0.600 0.931
O 0.021 0.932 0.951
Sr has 7 to 9 O at 2.46–2.97 Å (uncounted ones from 2.96); Sn has 6 O at 1.94–2.20 Å; Mo has 4 to 6 O at 1.70–2.18 Å (uncounted ones from 2.21).
Volume 13.12 Å³/atom. Energy +6.4 meV/atom.
By those neighbours, the Sr polyhedra share corners and edges with one another and form sheets; the Sn polyhedra share corners with one another and form chains; the Mo polyhedra share corners and edges with one another and form isolated groups and sheets. All the bonds between cations and anions together form a three-dimensional network.

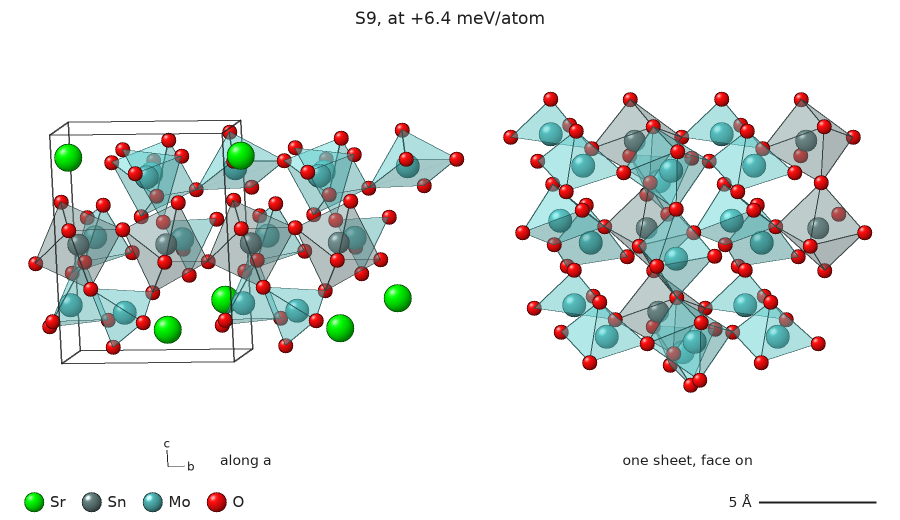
S9, at +6.4 meV/atom, seen along a (left) and as one sheet, face on (right), with its conventional cell outlined. Polyhedra are drawn round Sn and Mo, and the bonds of Sr are left out.

S10, with 40 atoms in the cell that was calculated:
P1; a 7.383, b 7.433, c 9.643, α 93.9, β 99.1, γ 99.8
Sr 0.268 0.031 0.160
Sr 0.961 0.153 0.832
Sr 0.885 0.529 0.124
Sn 0.762 0.780 0.490
Sn 0.501 0.664 0.775
Mo 0.727 0.286 0.490
Mo 0.495 0.170 0.804
Mo 0.428 0.585 0.151
Mo 0.231 0.304 0.512
Mo 0.273 0.820 0.511
Mo 0.007 0.696 0.802
Mo 0.830 0.070 0.213
O 0.955 0.203 0.096
O 0.379 0.884 0.372
O 0.247 0.522 0.449
O 0.378 0.353 0.149
O 0.493 0.278 0.425
O 0.695 0.181 0.650
O 0.101 0.862 0.939
O 0.803 0.526 0.560
O 0.677 0.310 0.918
O 0.493 0.630 0.984
O 0.531 0.753 0.583
O 0.632 0.654 0.292
O 0.426 0.391 0.693
O 0.561 0.950 0.830
O 0.917 0.868 0.185
O 0.822 0.318 0.318
O 0.775 0.026 0.414
O 0.222 0.665 0.159
O 0.034 0.771 0.434
O 0.237 0.709 0.701
O 0.307 0.167 0.891
O 0.309 0.054 0.605
O 0.061 0.491 0.866
O 0.598 0.016 0.134
O 0.038 0.287 0.596
O 0.134 0.156 0.358
O 0.930 0.868 0.673
O 0.767 0.648 0.840
Sr has 6 or 8 O at 2.41–2.89 Å (uncounted ones from 2.89); Sn has 6 O at 1.99–2.17 Å; Mo has 4 or 5 O at 1.70–2.12 Å (uncounted ones from 2.20).
Volume 12.81 Å³/atom. Energy +6.5 meV/atom.
By those neighbours, the Sr polyhedra share corners and edges with one another and form chains; the Sn polyhedra share corners with one another and form isolated groups; the Mo polyhedra share corners and edges with one another and form isolated groups. All the bonds between cations and anions together form a three-dimensional network.

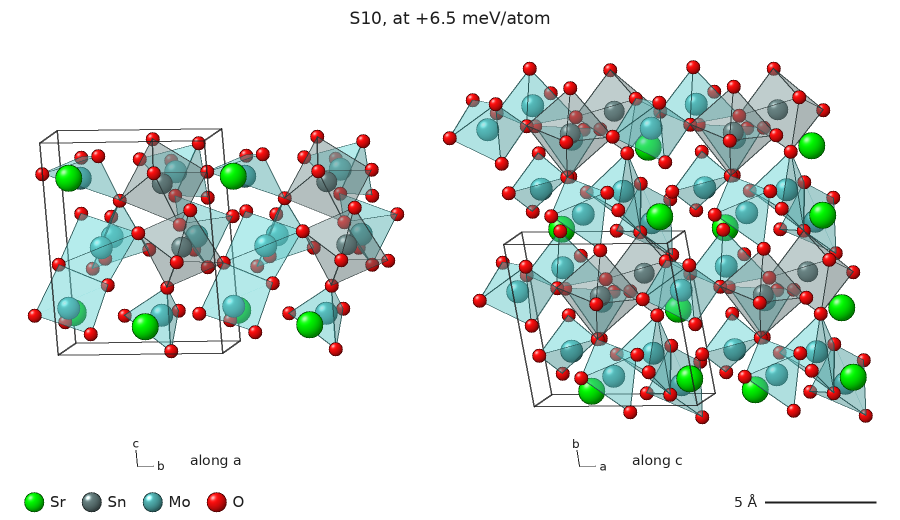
S10, at +6.5 meV/atom, seen along a (left) and along c (right), with its conventional cell outlined. Polyhedra are drawn round Sn and Mo, and the bonds of Sr are left out.

S11, with 40 atoms in the cell that was calculated:
P1; a 7.430, b 7.500, c 9.733, α 83.6, β 77.0, γ 79.2
Sr 0.681 0.491 0.193
Sr 0.878 0.877 0.842
Sr 0.030 0.987 0.174
Sn 0.388 0.434 0.765
Sn 0.304 0.284 0.497
Mo 0.294 0.793 0.493
Mo 0.750 0.722 0.503
Mo 0.879 0.424 0.791
Mo 0.213 0.432 0.127
Mo 0.810 0.252 0.512
Mo 0.356 0.928 0.796
Mo 0.562 0.971 0.222
O 0.742 0.823 0.114
O 0.303 0.399 0.290
O 0.595 0.298 0.442
O 0.665 0.167 0.187
O 0.832 0.526 0.403
O 0.886 0.692 0.633
O 0.019 0.335 0.126
O 0.518 0.811 0.604
O 0.732 0.576 0.909
O 0.395 0.362 0.976
O 0.318 0.543 0.569
O 0.521 0.736 0.351
O 0.667 0.433 0.678
O 0.099 0.465 0.821
O 0.372 0.013 0.142
O 0.141 0.662 0.105
O 0.143 0.793 0.386
O 0.988 0.170 0.377
O 0.373 0.040 0.414
O 0.366 0.192 0.691
O 0.845 0.217 0.877
O 0.023 0.327 0.592
O 0.535 0.955 0.870
O 0.151 0.001 0.917
O 0.781 0.070 0.633
O 0.786 0.904 0.378
O 0.172 0.912 0.647
O 0.348 0.687 0.832
Sr has 8 or 9 O at 2.45–2.94 Å; Sn has 6 O at 2.01–2.17 Å; Mo has 4 or 5 O at 1.70–2.18 Å (uncounted ones from 2.21).
Volume 12.94 Å³/atom. Energy +6.7 meV/atom.
By those neighbours, the Sr polyhedra share corners and edges with one another and form chains; the Sn polyhedra share edges with one another and form isolated groups; the Mo polyhedra share corners and edges with one another and form isolated groups. All the bonds between cations and anions together form a three-dimensional network.

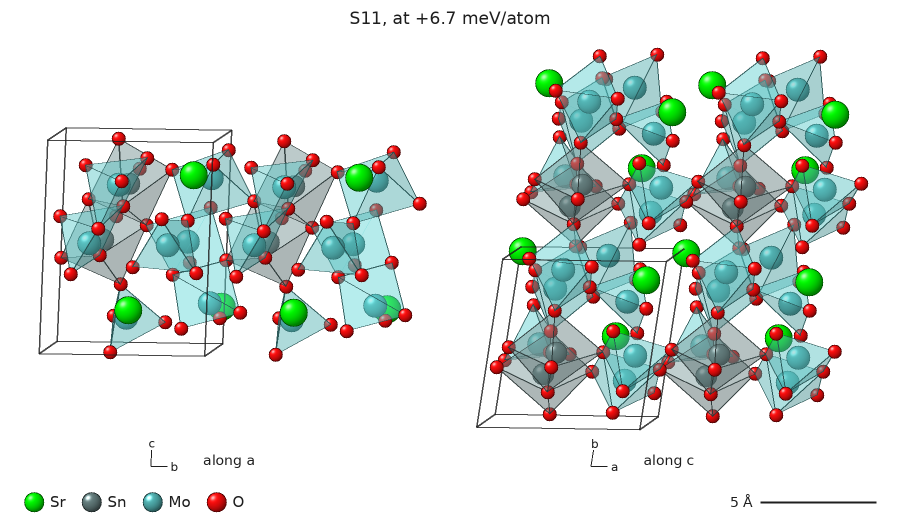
S11, at +6.7 meV/atom, seen along a (left) and along c (right), with its conventional cell outlined. Polyhedra are drawn round Sn and Mo, and the bonds of Sr are left out.

S12, with 40 atoms in the cell that was calculated:
P1; a 7.277, b 7.389, c 10.837, α 109.6, β 100.7, γ 97.0
Sr 0.367 0.383 0.150
Sr 0.214 0.996 0.416
Sr 0.883 0.979 0.082
Sn 0.805 0.664 0.527
Sn 0.054 0.631 0.776
Mo 0.794 0.141 0.495
Mo 0.551 0.102 0.765
Mo 0.551 0.614 0.795
Mo 0.370 0.910 0.109
Mo 0.292 0.594 0.507
Mo 0.081 0.159 0.798
Mo 0.850 0.509 0.197
O 0.020 0.361 0.189
O 0.383 0.625 0.377
O 0.225 0.348 0.460
O 0.417 0.742 0.184
O 0.563 0.180 0.461
O 0.767 0.179 0.725
O 0.172 0.831 0.960
O 0.893 0.446 0.591
O 0.327 0.143 0.855
O 0.503 0.705 0.954
O 0.573 0.627 0.610
O 0.711 0.498 0.323
O 0.485 0.359 0.746
O 0.626 0.955 0.852
O 0.568 0.080 0.118
O 0.876 0.113 0.351
O 0.732 0.886 0.477
O 0.957 0.744 0.209
O 0.069 0.683 0.468
O 0.298 0.653 0.709
O 0.001 0.141 0.936
O 0.412 0.939 0.612
O 0.114 0.426 0.854
O 0.676 0.406 0.046
O 0.049 0.135 0.615
O 0.246 0.072 0.210
O 0.976 0.847 0.709
O 0.806 0.649 0.849
Sr has 7 to 10 O at 2.47–3.00 Å (uncounted ones from 3.03); Sn has 6 O at 1.99–2.13 Å; Mo has 4 or 5 O at 1.69–2.15 Å, not counting any longer bonds.
Volume 13.21 Å³/atom. Energy +8.0 meV/atom.
By those neighbours, the Sr polyhedra share corners, edges and faces with one another and form chains; the Sn polyhedra share edges with one another and form isolated groups; the Mo polyhedra share corners and edges with one another and form isolated groups. All the bonds between cations and anions together form a three-dimensional network.

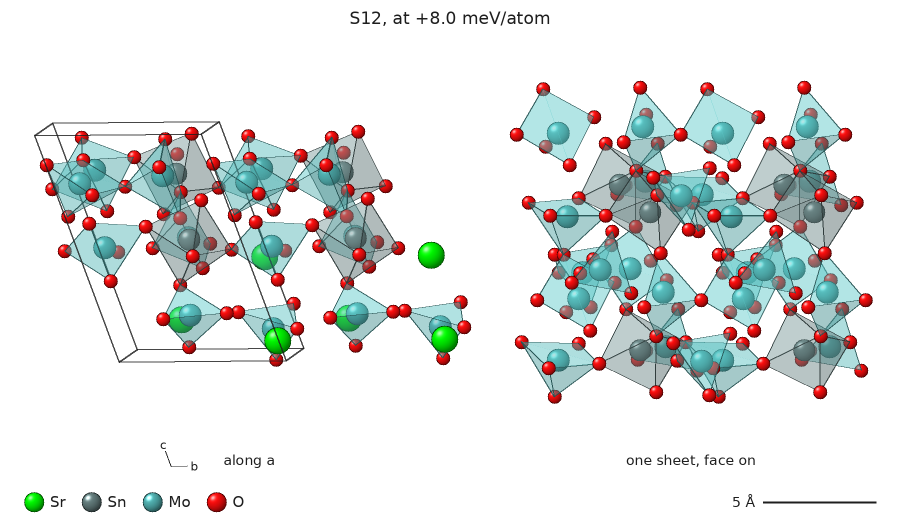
S12, at +8.0 meV/atom, seen along a (left) and as one sheet, face on (right), with its conventional cell outlined. Polyhedra are drawn round Sn and Mo, and the bonds of Sr are left out.

S13, with 40 atoms in the cell that was calculated:
P1; a 7.343, b 7.358, c 9.869, α 92.4, β 96.0, γ 97.5
Sr 0.067 0.866 0.220
Sr 0.512 0.578 0.110
Sr 0.688 0.066 0.885
Sn 0.928 0.637 0.513
Sn 0.933 0.125 0.514
Mo 0.430 0.604 0.485
Mo 0.993 0.380 0.218
Mo 0.546 0.028 0.232
Mo 0.156 0.483 0.779
Mo 0.647 0.512 0.789
Mo 0.442 0.091 0.541
Mo 0.113 0.968 0.799
O 0.886 0.292 0.062
O 0.542 0.240 0.165
O 0.031 0.195 0.326
O 0.346 0.023 0.360
O 0.407 0.372 0.444
O 0.197 0.655 0.452
O 0.683 0.598 0.597
O 0.996 0.395 0.582
O 0.371 0.530 0.692
O 0.072 0.731 0.702
O 0.161 0.259 0.829
O 0.881 0.469 0.817
O 0.547 0.369 0.906
O 0.372 0.881 0.129
O 0.736 0.936 0.170
O 0.196 0.510 0.186
O 0.533 0.708 0.351
O 0.856 0.535 0.298
O 0.920 0.871 0.433
O 0.670 0.124 0.427
O 0.208 0.095 0.594
O 0.489 0.880 0.599
O 0.894 0.037 0.700
O 0.582 0.245 0.667
O 0.647 0.720 0.881
O 0.348 0.983 0.842
O 0.231 0.605 0.929
O 0.018 0.935 0.951
Sr has 7 or 8 O at 2.46–2.92 Å (uncounted ones from 2.97); Sn has 6 O at 1.93–2.21 Å; Mo has 4 to 6 O at 1.70–2.19 Å (uncounted ones from 2.21).
Volume 13.12 Å³/atom. Energy +8.0 meV/atom.
By those neighbours, the Sr polyhedra share corners and edges with one another and form sheets; the Sn polyhedra share corners with one another and form chains; the Mo polyhedra share corners and edges with one another and form isolated groups and sheets. All the bonds between cations and anions together form a three-dimensional network.

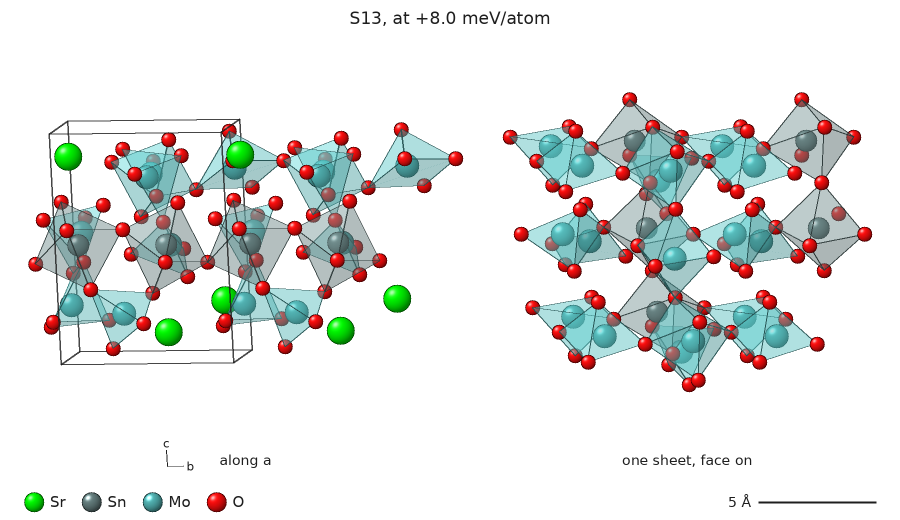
S13, at +8.0 meV/atom, seen along a (left) and as one sheet, face on (right), with its conventional cell outlined. Polyhedra are drawn round Sn and Mo, and the bonds of Sr are left out.

S14, with 40 atoms in the cell that was calculated:
P1; a 7.394, b 7.410, c 9.867, α 84.6, β 76.4, γ 79.8
Sr 0.678 0.497 0.193
Sr 0.881 0.865 0.848
Sr 0.025 0.985 0.180
Sn 0.383 0.426 0.771
Sn 0.299 0.281 0.501
Mo 0.285 0.787 0.494
Mo 0.776 0.825 0.533
Mo 0.873 0.415 0.800
Mo 0.215 0.427 0.133
Mo 0.809 0.320 0.495
Mo 0.357 0.927 0.797
Mo 0.555 0.974 0.221
O 0.661 0.171 0.186
O 0.300 0.394 0.295
O 0.590 0.296 0.450
O 0.014 0.336 0.130
O 0.825 0.543 0.419
O 0.868 0.663 0.661
O 0.155 0.992 0.925
O 0.529 0.820 0.596
O 0.720 0.556 0.925
O 0.391 0.358 0.978
O 0.315 0.541 0.574
O 0.472 0.735 0.335
O 0.665 0.388 0.694
O 0.094 0.468 0.828
O 0.149 0.660 0.114
O 0.757 0.899 0.357
O 0.088 0.794 0.425
O 0.359 0.030 0.148
O 0.361 0.036 0.417
O 0.357 0.187 0.692
O 0.856 0.200 0.878
O 0.019 0.317 0.597
O 0.542 0.965 0.862
O 0.726 0.823 0.106
O 0.800 0.025 0.604
O 0.973 0.186 0.376
O 0.180 0.903 0.655
O 0.366 0.682 0.827
Sr has 7 or 8 O at 2.43–2.81 Å; Sn has 6 O at 2.00–2.18 Å; Mo has 4 to 6 O at 1.71–2.19 Å (uncounted ones from 2.20).
Volume 12.91 Å³/atom. Energy +8.5 meV/atom.
By those neighbours, the Sr polyhedra share corners and edges with one another and form chains; the Sn polyhedra share edges with one another and form isolated groups; the Mo polyhedra share corners and edges with one another and form isolated groups. All the bonds between cations and anions together form a three-dimensional network.

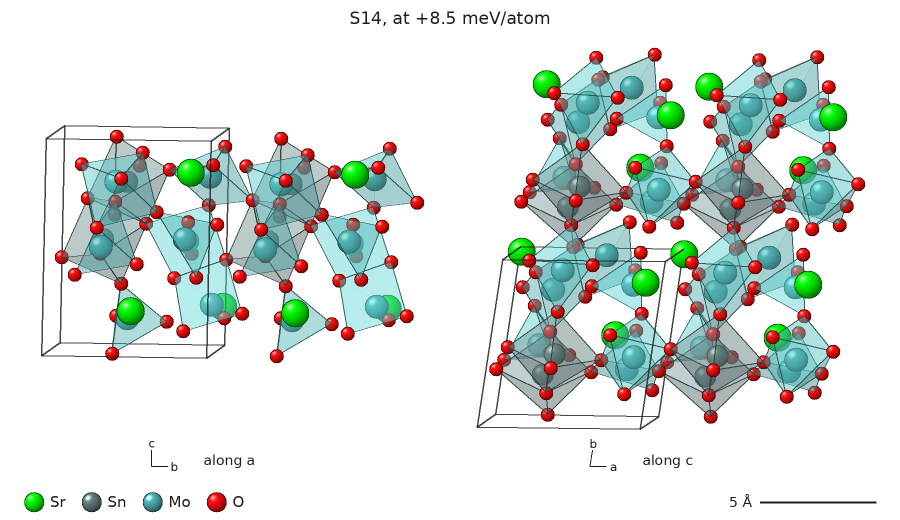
S14, at +8.5 meV/atom, seen along a (left) and along c (right), with its conventional cell outlined. Polyhedra are drawn round Sn and Mo, and the bonds of Sr are left out.

S15, with 40 atoms in the cell that was calculated:
P1; a 7.411, b 7.444, c 9.713, α 96.5, β 92.8, γ 97.4
Sr 0.098 0.840 0.206
Sr 0.529 0.485 0.168
Sr 0.658 0.094 0.870
Sn 0.930 0.642 0.516
Sn 0.934 0.127 0.507
Mo 0.442 0.684 0.517
Mo 0.993 0.359 0.214
Mo 0.572 0.962 0.226
Mo 0.137 0.501 0.781
Mo 0.634 0.534 0.793
Mo 0.434 0.181 0.506
Mo 0.099 0.991 0.802
O 0.876 0.294 0.055
O 0.558 0.154 0.136
O 0.034 0.173 0.308
O 0.364 0.007 0.350
O 0.424 0.380 0.428
O 0.208 0.649 0.455
O 0.679 0.608 0.597
O 0.993 0.404 0.581
O 0.363 0.550 0.697
O 0.063 0.747 0.705
O 0.146 0.283 0.831
O 0.860 0.483 0.816
O 0.528 0.405 0.916
O 0.412 0.794 0.130
O 0.772 0.879 0.177
O 0.196 0.482 0.180
O 0.555 0.723 0.366
O 0.856 0.510 0.311
O 0.946 0.868 0.433
O 0.680 0.115 0.418
O 0.213 0.134 0.578
O 0.472 0.902 0.604
O 0.895 0.052 0.697
O 0.577 0.262 0.661
O 0.645 0.755 0.870
O 0.330 0.013 0.840
O 0.172 0.633 0.936
O 0.007 0.968 0.958
Sr has 7 O at 2.43–2.84 Å; Sn has 6 O at 1.94–2.17 Å; Mo has 4 to 6 O at 1.69–2.19 Å (uncounted ones from 2.25).
Volume 13.17 Å³/atom. Energy +9.5 meV/atom.
By those neighbours, the Sr polyhedra share edges with one another and form isolated groups; the Sn polyhedra share corners with one another and form chains; the Mo polyhedra share corners and edges with one another and form isolated groups and sheets. All the bonds between cations and anions together form a three-dimensional network.

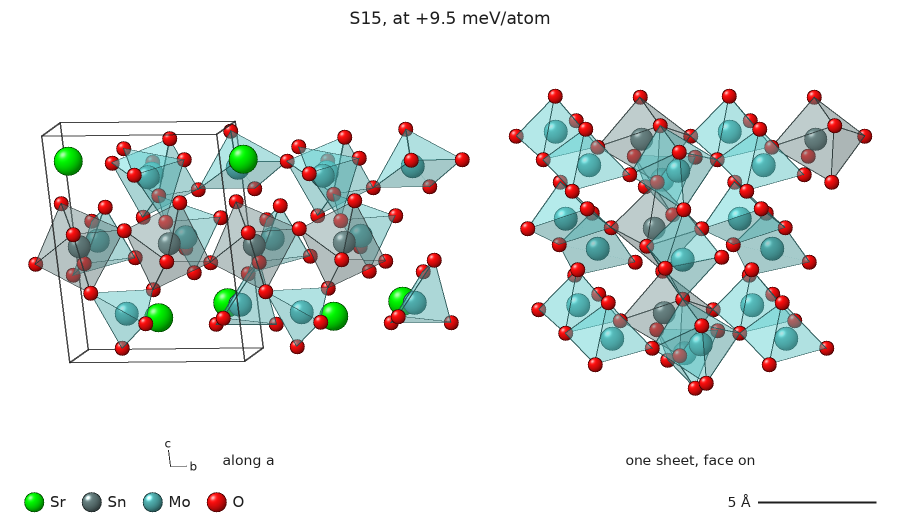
S15, at +9.5 meV/atom, seen along a (left) and as one sheet, face on (right), with its conventional cell outlined. Polyhedra are drawn round Sn and Mo, and the bonds of Sr are left out.

S16, with 40 atoms in the cell that was calculated:
P1; a 7.391, b 7.431, c 9.757, α 95.3, β 93.5, γ 97.5
Sr 0.091 0.839 0.211
Sr 0.533 0.502 0.155
Sr 0.666 0.082 0.874
Sn 0.929 0.633 0.514
Sn 0.932 0.119 0.509
Mo 0.441 0.675 0.514
Mo 0.996 0.357 0.215
Mo 0.567 0.971 0.227
Mo 0.141 0.488 0.779
Mo 0.637 0.522 0.790
Mo 0.432 0.172 0.508
Mo 0.103 0.977 0.800
O 0.885 0.287 0.055
O 0.559 0.168 0.142
O 0.033 0.170 0.312
O 0.360 0.003 0.351
O 0.419 0.373 0.432
O 0.204 0.643 0.452
O 0.679 0.598 0.595
O 0.993 0.394 0.579
O 0.366 0.539 0.694
O 0.065 0.736 0.703
O 0.150 0.269 0.828
O 0.864 0.471 0.814
O 0.531 0.390 0.911
O 0.404 0.809 0.128
O 0.764 0.882 0.176
O 0.202 0.481 0.183
O 0.550 0.716 0.363
O 0.858 0.510 0.305
O 0.939 0.862 0.433
O 0.677 0.112 0.420
O 0.212 0.118 0.581
O 0.474 0.890 0.601
O 0.894 0.040 0.698
O 0.579 0.249 0.661
O 0.648 0.740 0.869
O 0.335 0.998 0.838
O 0.182 0.616 0.933
O 0.011 0.951 0.955
Sr has 6 or 7 O at 2.44–2.88 Å (uncounted ones from 2.94); Sn has 6 O at 1.94–2.16 Å; Mo has 4 to 6 O at 1.69–2.19 Å (uncounted ones from 2.26).
Volume 13.19 Å³/atom. Energy +9.7 meV/atom.

S17, with 40 atoms in the cell that was calculated:
P1; a 7.393, b 7.413, c 10.129, α 110.2, β 90.4, γ 99.6
Sr 0.110 0.650 0.850
Sr 0.350 0.568 0.173
Sr 0.844 0.934 0.176
Sn 0.567 0.099 0.799
Sn 0.678 0.308 0.516
Mo 0.207 0.866 0.529
Mo 0.180 0.359 0.505
Mo 0.571 0.609 0.814
Mo 0.787 0.392 0.161
Mo 0.325 0.048 0.226
Mo 0.714 0.810 0.512
Mo 0.065 0.092 0.818
O 0.514 0.929 0.201
O 0.552 0.641 0.391
O 0.721 0.023 0.455
O 0.705 0.599 0.164
O 0.417 0.234 0.431
O 0.319 0.476 0.666
O 0.995 0.028 0.960
O 0.149 0.100 0.593
O 0.419 0.544 0.929
O 0.689 0.206 0.998
O 0.445 0.913 0.601
O 0.245 0.845 0.354
O 0.614 0.319 0.719
O 0.499 0.838 0.837
O 0.377 0.229 0.154
O 0.105 0.149 0.334
O 0.204 0.554 0.441
O 0.019 0.440 0.149
O 0.920 0.742 0.445
O 0.792 0.990 0.712
O 0.781 0.680 0.913
O 0.673 0.599 0.618
O 0.015 0.324 0.854
O 0.161 0.853 0.105
O 0.957 0.377 0.575
O 0.754 0.304 0.309
O 0.094 0.821 0.688
O 0.314 0.151 0.857
Sr has 6 to 8 O at 2.41–2.86 Å (uncounted ones from 2.90); Sn has 6 O at 2.02–2.17 Å; Mo has 4 or 5 O at 1.71–2.17 Å (uncounted ones from 2.20).
Volume 12.81 Å³/atom. Energy +9.8 meV/atom.

S33, with 40 atoms in the cell that was calculated:
P1; a 6.838, b 6.861, c 14.540, α 86.7, β 81.4, γ 82.1
Sr 0.219 0.160 0.902
Sr 0.942 0.553 0.095
Sr 0.093 0.302 0.496
Sn 0.644 0.918 0.251
Sn 0.493 0.803 0.732
Mo 0.732 0.824 0.481
Mo 0.383 0.671 0.986
Mo 0.118 0.055 0.243
Mo 0.467 0.460 0.269
Mo 0.030 0.652 0.727
Mo 0.771 0.049 0.999
Mo 0.551 0.280 0.658
O 0.576 0.910 0.392
O 0.422 0.281 0.565
O 0.402 0.788 0.870
O 0.613 0.623 0.026
O 0.803 0.229 0.621
O 0.211 0.828 0.057
O 0.941 0.907 0.920
O 0.266 0.458 0.986
O 0.877 0.269 0.997
O 0.577 0.852 0.594
O 0.365 0.920 0.226
O 0.666 0.619 0.241
O 0.538 0.092 0.963
O 0.934 0.886 0.272
O 0.087 0.457 0.803
O 0.777 0.767 0.755
O 0.054 0.557 0.618
O 0.350 0.486 0.382
O 0.108 0.205 0.335
O 0.761 0.921 0.114
O 0.064 0.209 0.150
O 0.464 0.100 0.748
O 0.502 0.511 0.713
O 0.828 0.581 0.465
O 0.199 0.837 0.719
O 0.924 0.962 0.479
O 0.602 0.216 0.250
O 0.289 0.507 0.196
Sr has 7 or 8 O at 2.45–2.94 Å; Sn has 6 O at 2.00–2.05 Å; Mo has 4 O at 1.72–1.85 Å.
Volume 16.69 Å³/atom. Energy +13.8 meV/atom.
By those neighbours, the Sr polyhedra share edges with one another and form isolated groups; no two Sn share an anion; no two Mo share an anion. All the bonds between cations and anions together form a three-dimensional network.

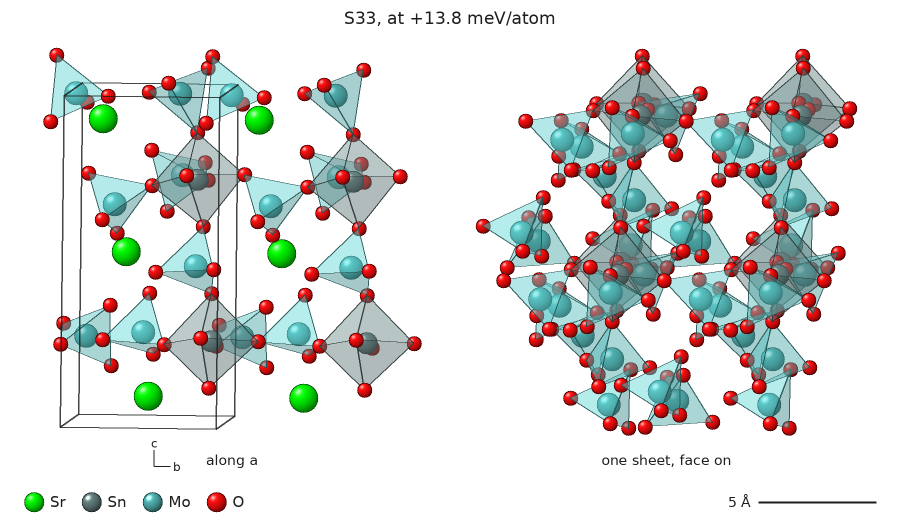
S33, at +13.8 meV/atom, seen along a (left) and as one sheet, face on (right), with its conventional cell outlined. Polyhedra are drawn round Sn and Mo, and the bonds of Sr are left out.

S37, with 40 atoms in the cell that was calculated:
P1; a 6.887, b 6.902, c 14.586, α 86.8, β 79.4, γ 80.4
Sr 0.829 0.770 0.098
Sr 0.489 0.059 0.915
Sr 0.653 0.984 0.517
Sn 0.063 0.439 0.741
Sn 0.252 0.391 0.275
Mo 0.970 0.445 0.507
Mo 0.396 0.569 0.027
Mo 0.961 0.959 0.708
Mo 0.510 0.609 0.742
Mo 0.369 0.867 0.312
Mo 0.929 0.257 0.989
Mo 0.801 0.237 0.267
O 0.100 0.480 0.601
O 0.848 0.664 0.469
O 0.358 0.448 0.140
O 0.517 0.401 0.942
O 0.841 0.098 0.366
O 0.159 0.661 0.006
O 0.161 0.162 0.016
O 0.523 0.773 0.029
O 0.803 0.056 0.980
O 0.155 0.335 0.413
O 0.054 0.730 0.763
O 0.356 0.415 0.749
O 0.796 0.427 0.071
O 0.111 0.146 0.719
O 0.604 0.781 0.251
O 0.276 0.096 0.256
O 0.399 0.908 0.424
O 0.498 0.755 0.643
O 0.960 0.918 0.593
O 0.982 0.380 0.877
O 0.715 0.037 0.759
O 0.968 0.421 0.248
O 0.543 0.349 0.293
O 0.850 0.076 0.176
O 0.215 0.681 0.306
O 0.788 0.297 0.545
O 0.764 0.492 0.737
O 0.437 0.764 0.836
Sr has 6 O at 2.44–2.57 Å; Sn has 6 O at 2.00–2.05 Å; Mo has 4 O at 1.72–1.83 Å.
Volume 16.79 Å³/atom. Energy +14.8 meV/atom.
By those neighbours, the Sr polyhedra share edges with one another and form isolated groups; no two Sn share an anion; no two Mo share an anion. All the bonds between cations and anions together form a three-dimensional network.

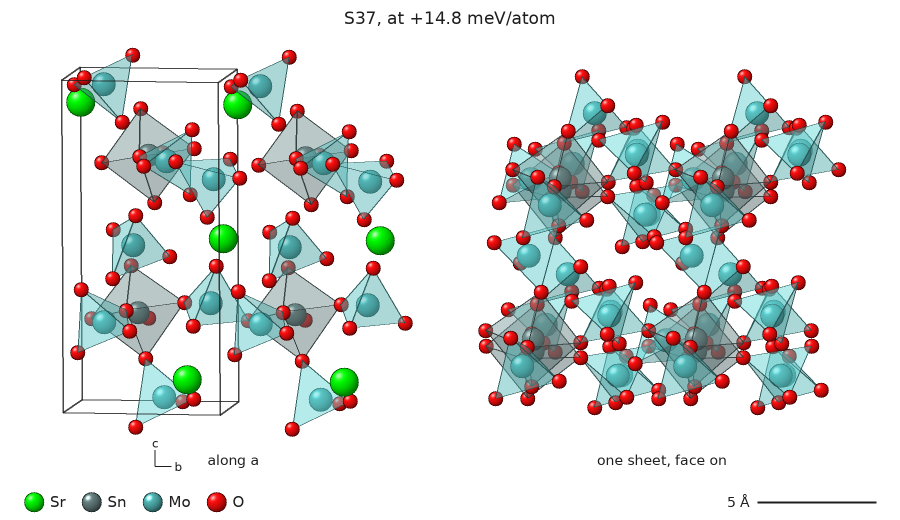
S37, at +14.8 meV/atom, seen along a (left) and as one sheet, face on (right), with its conventional cell outlined. Polyhedra are drawn round Sn and Mo, and the bonds of Sr are left out.

S45, with 40 atoms in the cell that was calculated:
P1; a 6.793, b 6.881, c 14.618, α 84.6, β 79.9, γ 81.5
Sr 0.823 0.810 0.095
Sr 0.464 0.112 0.906
Sr 0.616 0.999 0.525
Sn 0.060 0.445 0.755
Sn 0.230 0.426 0.276
Mo 0.977 0.458 0.516
Mo 0.379 0.617 0.024
Mo 0.046 0.972 0.691
Mo 0.507 0.611 0.746
Mo 0.348 0.898 0.305
Mo 0.908 0.307 0.995
Mo 0.782 0.261 0.269
O 0.110 0.441 0.616
O 0.877 0.700 0.495
O 0.322 0.502 0.140
O 0.499 0.449 0.942
O 0.812 0.117 0.369
O 0.781 0.463 0.082
O 0.147 0.201 0.016
O 0.518 0.816 0.020
O 0.148 0.721 0.994
O 0.152 0.371 0.416
O 0.217 0.025 0.594
O 0.355 0.398 0.774
O 0.775 0.112 0.981
O 0.046 0.151 0.775
O 0.571 0.820 0.235
O 0.241 0.135 0.258
O 0.403 0.912 0.414
O 0.506 0.704 0.634
O 0.809 0.980 0.663
O 0.954 0.466 0.891
O 0.120 0.729 0.744
O 0.942 0.456 0.254
O 0.525 0.376 0.288
O 0.840 0.104 0.179
O 0.184 0.715 0.302
O 0.781 0.318 0.539
O 0.760 0.497 0.745
O 0.463 0.811 0.815
Sr has 6 or 7 O at 2.43–2.74 Å; Sn has 6 O at 2.00–2.04 Å; Mo has 4 O at 1.71–1.89 Å.
Volume 16.59 Å³/atom. Energy +16.6 meV/atom.
By those neighbours, the Sr polyhedra share edges with one another and form isolated groups; no two Sn share an anion; no two Mo share an anion. All the bonds between cations and anions together form a three-dimensional network.

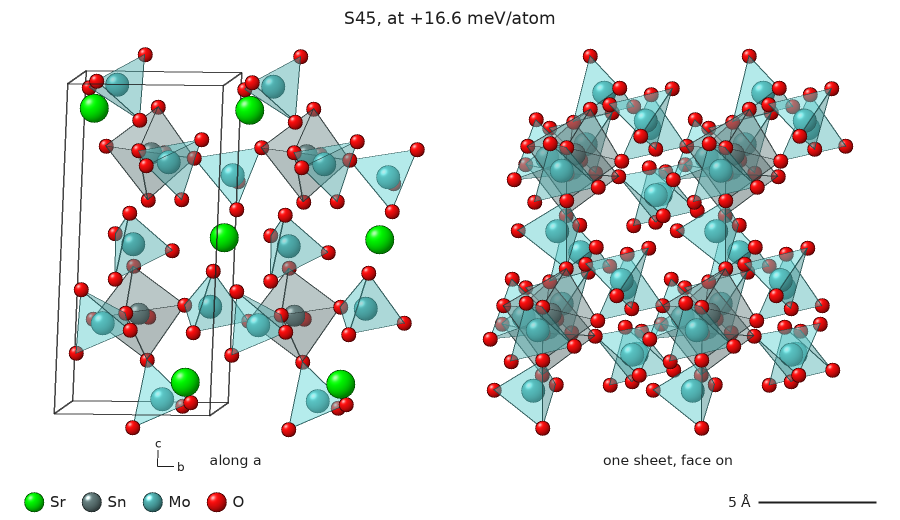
S45, at +16.6 meV/atom, seen along a (left) and as one sheet, face on (right), with its conventional cell outlined. Polyhedra are drawn round Sn and Mo, and the bonds of Sr are left out.

S57, with 40 atoms in the cell that was calculated:
P1; a 6.862, b 6.868, c 14.440, α 85.0, β 83.0, γ 80.7
Sr 0.265 0.170 0.906
Sr 0.952 0.548 0.107
Sr 0.103 0.374 0.493
Sn 0.647 0.935 0.241
Sn 0.523 0.809 0.730
Mo 0.583 0.777 0.479
Mo 0.404 0.676 0.988
Mo 0.103 0.050 0.285
Mo 0.473 0.462 0.243
Mo 0.050 0.666 0.728
Mo 0.811 0.068 0.999
Mo 0.580 0.284 0.653
O 0.364 0.689 0.482
O 0.427 0.303 0.566
O 0.445 0.786 0.869
O 0.629 0.584 0.032
O 0.824 0.223 0.607
O 0.276 0.880 0.044
O 0.970 0.934 0.917
O 0.250 0.493 0.988
O 0.947 0.252 0.020
O 0.596 0.875 0.591
O 0.352 0.957 0.238
O 0.650 0.634 0.246
O 0.595 0.172 0.951
O 0.939 0.882 0.262
O 0.119 0.459 0.801
O 0.802 0.784 0.763
O 0.040 0.587 0.620
O 0.347 0.416 0.351
O 0.090 0.076 0.404
O 0.758 0.904 0.105
O 0.026 0.280 0.234
O 0.495 0.106 0.745
O 0.554 0.516 0.707
O 0.775 0.581 0.461
O 0.229 0.837 0.717
O 0.597 0.962 0.381
O 0.619 0.232 0.206
O 0.294 0.550 0.170
Sr has 6 to 8 O at 2.40–2.80 Å; Sn has 6 O at 2.01–2.06 Å; Mo has 4 O at 1.70–1.85 Å.
Volume 16.63 Å³/atom. Energy +17.9 meV/atom.
By those neighbours, the Sr polyhedra share edges with one another and form isolated groups; no two Sn share an anion; no two Mo share an anion. All the bonds between cations and anions together form a three-dimensional network.

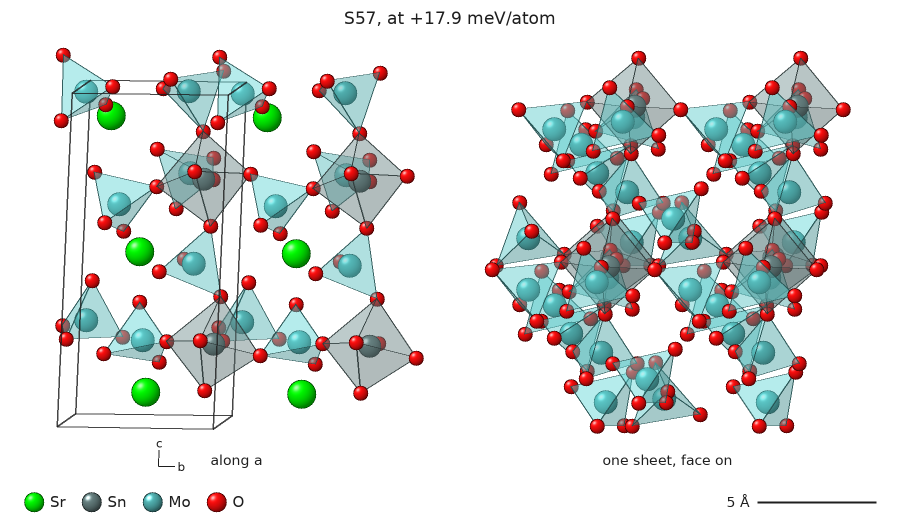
S57, at +17.9 meV/atom, seen along a (left) and as one sheet, face on (right), with its conventional cell outlined. Polyhedra are drawn round Sn and Mo, and the bonds of Sr are left out.

S62, with 40 atoms in the cell that was calculated:
P1; a 6.901, b 6.947, c 13.827, α 87.9, β 81.8, γ 83.7
Sr 0.233 0.149 0.917
Sr 0.951 0.555 0.113
Sr 0.072 0.281 0.485
Sn 0.631 0.932 0.246
Sn 0.516 0.771 0.737
Mo 0.782 0.803 0.478
Mo 0.395 0.657 0.999
Mo 0.128 0.040 0.222
Mo 0.464 0.460 0.270
Mo 0.033 0.618 0.726
Mo 0.763 0.077 0.992
Mo 0.531 0.263 0.660
O 0.645 0.937 0.390
O 0.362 0.285 0.580
O 0.433 0.793 0.883
O 0.612 0.567 0.041
O 0.762 0.215 0.595
O 0.242 0.818 0.078
O 0.950 0.926 0.926
O 0.245 0.475 0.983
O 0.891 0.264 0.023
O 0.617 0.799 0.593
O 0.187 0.185 0.121
O 0.649 0.634 0.246
O 0.584 0.170 0.922
O 0.929 0.886 0.215
O 0.087 0.412 0.796
O 0.795 0.745 0.769
O 0.017 0.546 0.610
O 0.358 0.452 0.390
O 0.340 0.918 0.270
O 0.648 0.942 0.098
O 0.027 0.205 0.310
O 0.469 0.065 0.745
O 0.526 0.478 0.730
O 0.853 0.574 0.435
O 0.227 0.777 0.720
O 0.989 0.919 0.484
O 0.598 0.228 0.238
O 0.272 0.509 0.203
Sr has 7 or 8 O at 2.46–2.89 Å; Sn has 6 O at 2.01–2.06 Å; Mo has 4 O at 1.71–1.84 Å.
Volume 16.30 Å³/atom. Energy +18.2 meV/atom.
By those neighbours, the Sr polyhedra share faces with one another and form isolated groups; no two Sn share an anion; no two Mo share an anion. All the bonds between cations and anions together form a three-dimensional network.

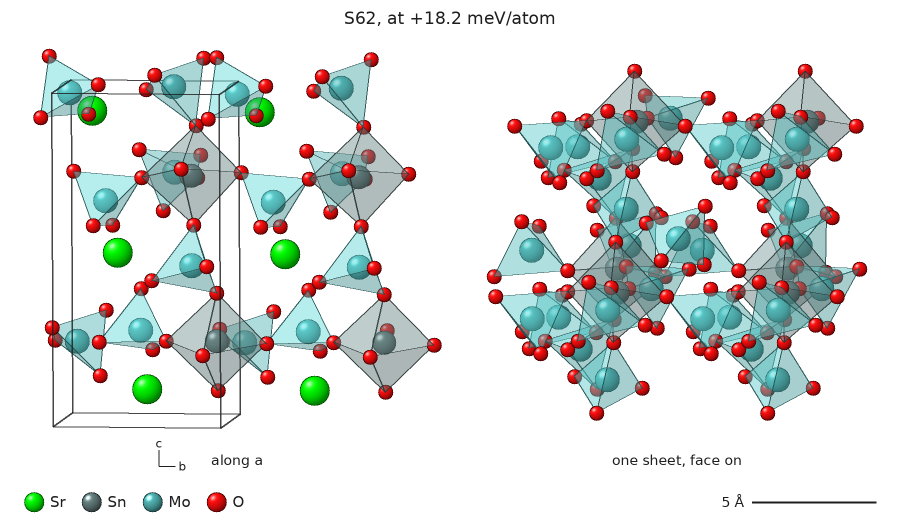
S62, at +18.2 meV/atom, seen along a (left) and as one sheet, face on (right), with its conventional cell outlined. Polyhedra are drawn round Sn and Mo, and the bonds of Sr are left out.

The lowest state's formation energy from the elements is -2.207 eV per atom. It lies at +58.0 meV/atom against the lowest mixture of the competing phases that were tried. At 0 K in this potential, Sr3Sn2Mo7O28 is unstable against decomposition into SrMoO4, MoO3 and SnO2. In this potential, at 100, 200, 300, 450, 600, 750 and 900 K Sr3Sn2Mo7O28 is unstable, and would split into MoO3, SnO2 and SrMoO4.
